# The vibrations of Cs16ScGaFeCoH28

The nominal charges in Cs16ScGaFeCoH28 are Cs +1, Sc +3, Ga +3, Fe +3, Co +3 and H -1. These are the harmonic vibrations of its low states, in a learned interatomic potential.

## S1, at 0.0 meV/atom

Harmonic phonons, in a supercell of 48 atoms: the mean frequency is 15.71 THz and the highest 55.40 THz.
This small supercell only interpolates most wave vectors, so imaginary modes in it are weak evidence of instability. They came out at q = (0.5, 0, 0.5), 0.38i THz (its cell is too large to follow); q = (0.5, 0.5, 0), 0.36i THz (its cell is too large to follow).
The zero-point energy is 97.5 meV/atom. The vibrational free energy is 46.9 meV/atom at 300 K and -197.6 at 900 K, with entropies of 3.27 and 5.87 k per atom.

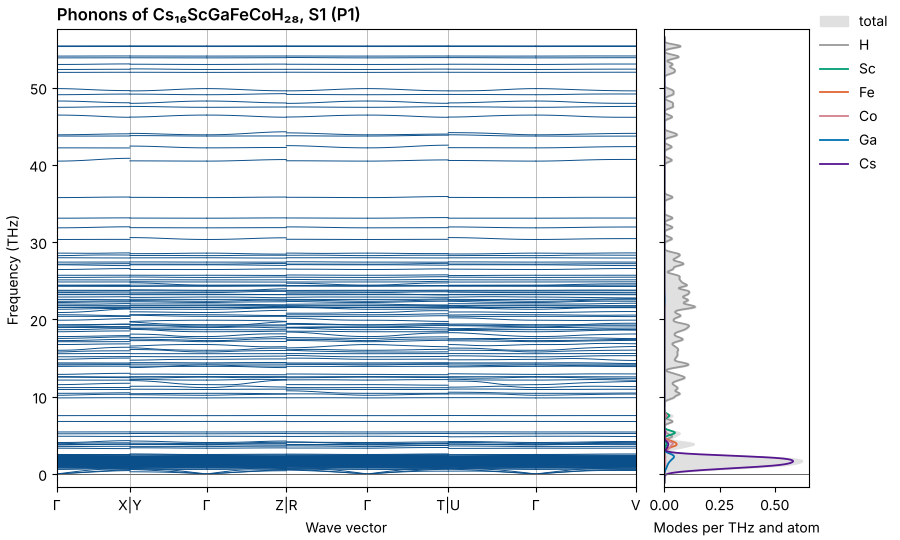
The phonon dispersion of S1, the lowest state, and its density of states by element, from finite displacements in a supercell of 384 atoms in the learned potential, with no splitting of longitudinal and transverse optical modes at Γ. No branch is imaginary. The search's smaller supercell had given 0.38i THz at q = (0.5, 0, 0.5), which this one doesn't bear out. The top tenth of the frequency range, which ends near 55.4 THz, is 99% H by kinetic energy, and the lowest 15% of the modes are 94% Cs.

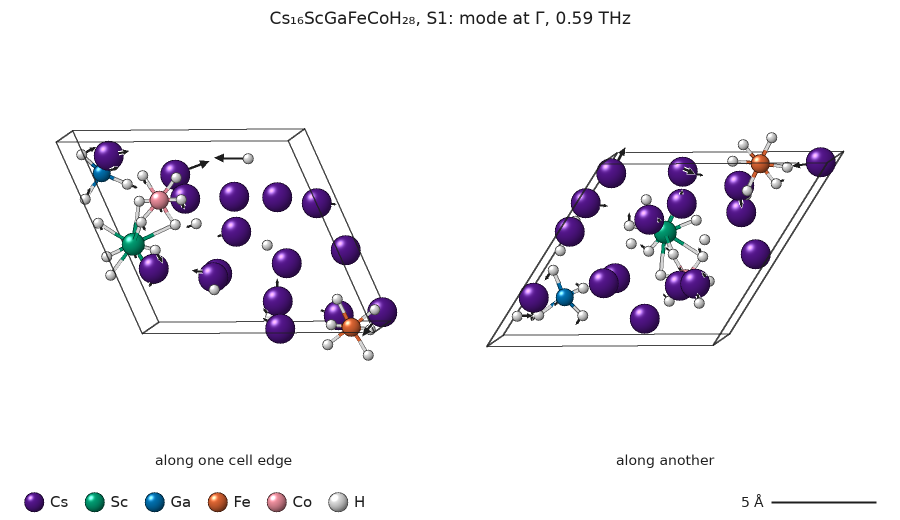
The lowest optical mode at Γ, in S1: 0.59 THz (20 cm⁻¹). By kinetic energy it is 94% Cs. The arrows give the atoms' displacements, much enlarged and seen along two edges of the cell. Those under 15% of the largest are left out.

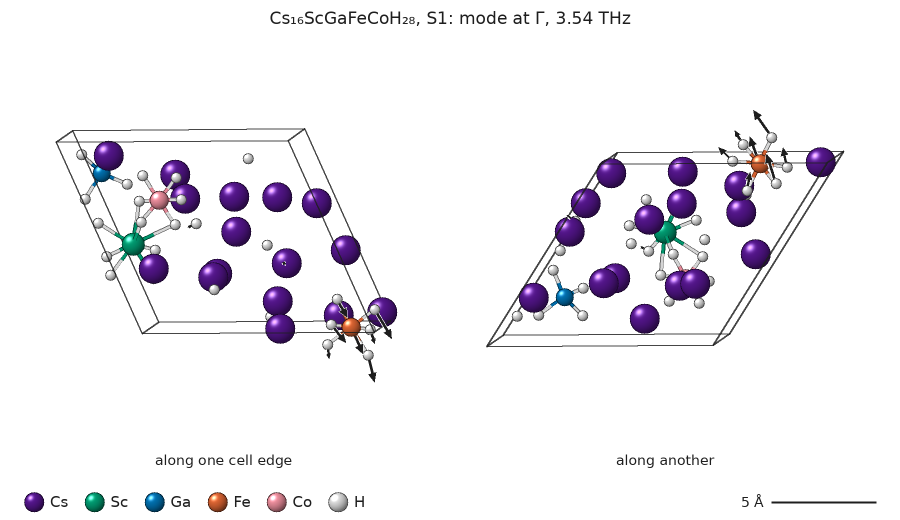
The mode at Γ in which Fe carries most of the motion, in S1: 3.54 THz (118 cm⁻¹). By kinetic energy it is 78% Fe and 11% Cs. The arrows give the atoms' displacements, much enlarged and seen along two edges of the cell. Those under 15% of the largest are left out.

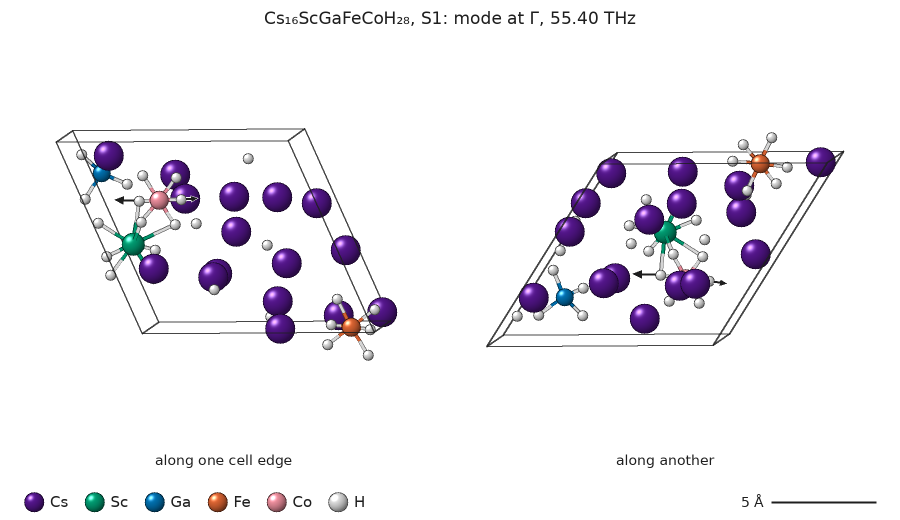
The highest mode at Γ, in S1: 55.40 THz (1848 cm⁻¹). By kinetic energy it is 100% H. The arrows give the atoms' displacements, much enlarged and seen along two edges of the cell. Those under 15% of the largest are left out.

## S3, at +0.8 meV/atom

Harmonic phonons, in a supercell of 48 atoms: the mean frequency is 15.48 THz and the highest 55.58 THz.
This small supercell only interpolates most wave vectors, so imaginary modes in it are weak evidence of instability. They came out at q = (0.5, 0.5, 0.5), 0.68i THz (its cell is too large to follow); q = (0.5, 0.5, 0), 0.62i THz (its cell is too large to follow); q = (0.5, 0, 0.5), 0.59i THz (its cell is too large to follow); q = (0.5, 0, 0), 0.57i THz (its cell is too large to follow).
On the mesh, 0.7% of the modes came out below 0.3i THz. Imaginary modes count as real in what follows.
The zero-point energy is 96.1 meV/atom. The vibrational free energy is 44.1 meV/atom at 300 K and -205.1 at 900 K, with entropies of 3.35 and 5.96 k per atom.

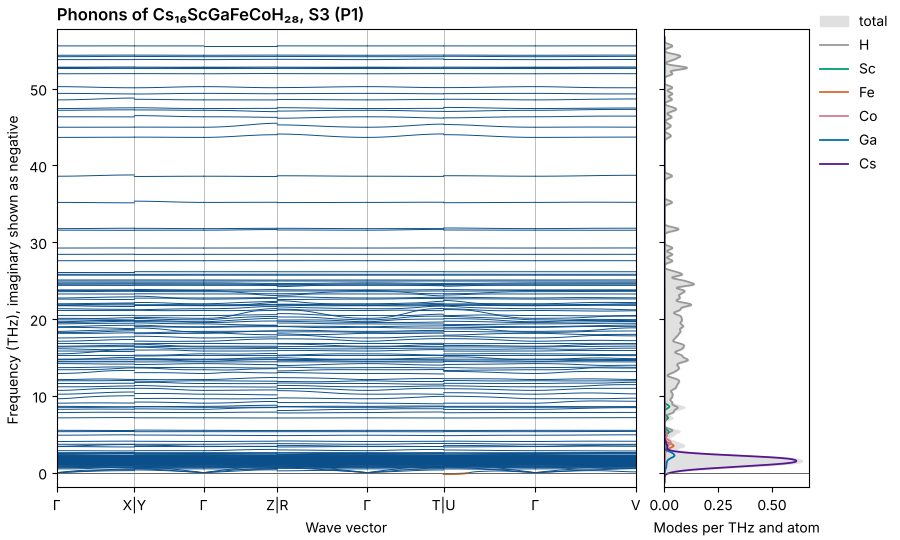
The phonon dispersion of S3, at +0.8 meV/atom, and its density of states by element, from finite displacements in a supercell of 384 atoms in the learned potential, with no splitting of longitudinal and transverse optical modes at Γ. The softest mode is 0.18i THz, too little to call it unstable. The top tenth of the frequency range, which ends near 55.6 THz, is 99% H by kinetic energy, and the lowest 15% of the modes are 95% Cs.

## S13, at +1.8 meV/atom

Harmonic phonons, in a supercell of 48 atoms: the mean frequency is 15.51 THz and the highest 55.81 THz.
At the few wave vectors tested for instability, no mode lies below 0.3i THz.
The zero-point energy is 96.2 meV/atom. The vibrational free energy is 45.5 meV/atom at 300 K and -200.6 at 900 K, with entropies of 3.29 and 5.90 k per atom.

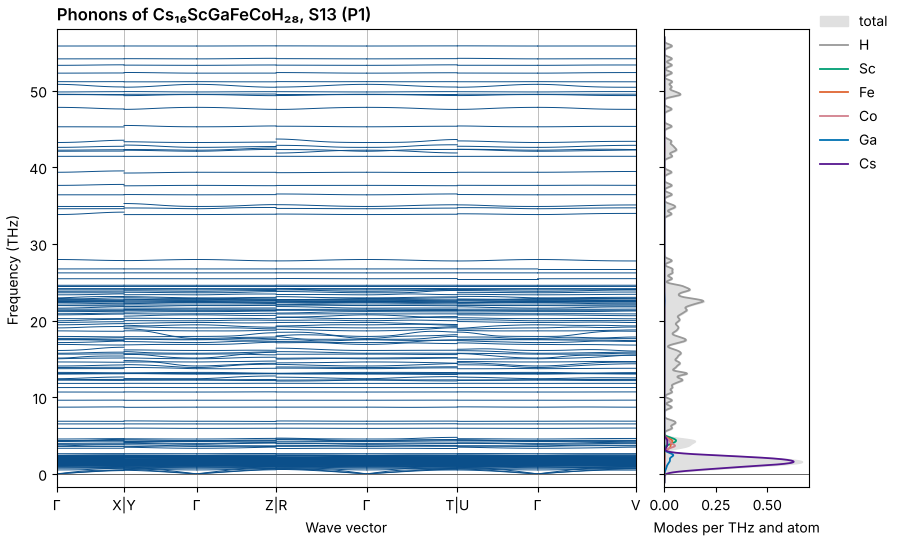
The phonon dispersion of S13, at +1.8 meV/atom, and its density of states by element, from finite displacements in a supercell of 384 atoms in the learned potential, with no splitting of longitudinal and transverse optical modes at Γ. No branch is imaginary by more than 0.1i THz. The top tenth of the frequency range, which ends near 55.9 THz, is 99% H by kinetic energy, and the lowest 15% of the modes are 94% Cs.
